# The electronic structure of TaTi4NbVPS16Cl4, state by state (part 1 of 3)

The nominal charges in TaTi4NbVPS16Cl4 are Ta +5, Ti +4, Nb +5, V +5, P +5, S -2 and Cl -1. A search with a learned interatomic potential found its low states, of which a few were chosen to stand for the rest. The states were relaxed in DFT (VASP 6.6.1, r²SCAN+rVV10, PAW, a cutoff of 600 eV, no spin-orbit coupling and no U), keeping their symmetry. They were picked by the potential's energies, as the lowest states of the close polymorphs and of some unlike ones, with samples of the orderings, so some low states are left out. The relaxations used a coarser k-mesh than the final energies and bands. Spins started parallel, so other magnetic orders weren't tried here. A structure is given by its space group, its conventional cell in Å and degrees, and one atom of each site, with its Wyckoff position and fractional coordinates. Wave vectors and meshes refer to the primitive cell that was calculated, which isn't always the one printed. An atom's neighbours are those within 1.2 times the distance of its nearest, with each distance scaled by the two atoms' covalent radii, and any within the sum of those radii.

F1-1, one ordering of polymorph F1, has 56 atoms in the cell that was calculated.
Its relaxation, from the learned potential's structure, with the volume in Å³/atom, the pressure in GPa, the largest force in eV/Å and the energy in meV/atom above the last step's:
19.634 +0.86 0.146 +1.10
20.015 +0.24 0.154 +0.70
19.934 +0.14 0.049 +0.02
19.936 +0.11 0.021 0.00
Relaxed:
Cm; a 17.882, b 13.609, c 10.273, α 90.0, β 116.7, γ 90.0
Ta 2a 0.949 0.500 0.624
Ta 2a 0.447 0.500 0.628
Ti 4b 0.947 0.249 0.626
Ti 4b 0.045 0.375 0.369
Ti 4b 0.153 0.389 0.888
Ti 4b 0.655 0.610 0.891
Nb 4b 0.043 0.114 0.370
V 2a 0.831 0.500 0.105
V 2a 0.327 0.500 0.103
P 4b 0.871 0.249 0.128
S 4b 0.883 0.375 0.724
S 4b 0.105 0.249 0.269
S 4b 0.050 0.373 0.629
S 4b 0.945 0.251 0.365
S 4b 0.835 0.374 0.502
S 4b 0.156 0.248 0.490
S 2a 0.055 0.500 0.900
S 4b 0.931 0.373 0.093
S 4b 0.883 0.126 0.728
S 2a 0.103 0.500 0.266
S 4b 0.050 0.124 0.630
S 2a 0.940 0.500 0.363
S 4b 0.333 0.626 0.506
S 2a 0.155 0.500 0.489
S 2a 0.237 0.500 0.840
S 4b 0.931 0.121 0.095
S 2a 0.556 0.500 0.903
S 2a 0.615 0.500 0.271
S 2a 0.432 0.500 0.364
S 2a 0.665 0.500 0.491
S 2a 0.739 0.500 0.841
Cl 4b 0.062 0.249 0.908
Cl 4b 0.740 0.380 0.144
Cl 4b 0.226 0.250 0.837
Cl 4b 0.235 0.620 0.143
Ta has 8 S at 2.48–2.62 Å; Ti has 6 or 8 S/Cl at 2.34–2.69 Å; Nb has 8 S at 2.50–2.63 Å; V has 6 S/Cl at 2.45–2.53 Å; P has 3 S at 2.12–2.19 Å; S–S contacts of 2.03–2.05 Å; Ti–Ti contacts of 3.01 Å; Nb–Nb contacts of 3.10 Å.
By those neighbours, no two Ta share an anion; the Ti polyhedra share corners, edges and faces with one another and form chains; the Nb polyhedra share faces with one another and form isolated groups; no two V share an anion; no two P share an anion. All the bonds between cations and anions together form sheets.

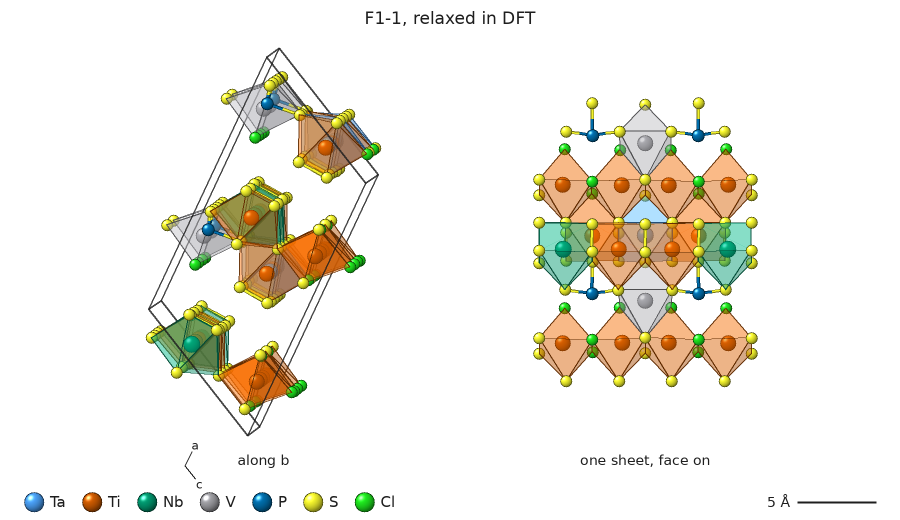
F1-1, relaxed in DFT, seen along b (left) and as one sheet, face on (right), with its conventional cell outlined. Polyhedra are drawn round Ta, Ti, Nb and V.

F1-270, an ordering of polymorph F1, has 56 atoms in the cell that was calculated.
Relaxed:
P1; a 10.287, b 11.204, c 11.215, α 74.8, β 69.1, γ 69.1
Ta 0.630 0.424 0.664
Ta 0.633 0.661 0.430
Ti 0.379 0.198 0.700
Ti 0.112 0.542 0.764
Ti 0.631 0.173 0.921
Ti 0.116 0.256 0.042
Ti 0.632 0.915 0.180
Ti 0.117 0.039 0.262
Ti 0.370 0.947 0.958
Ti 0.111 0.762 0.551
Nb 0.370 0.458 0.443
Nb 0.377 0.688 0.212
V 0.889 0.085 0.593
V 0.889 0.586 0.090
P 0.897 0.361 0.364
P 0.877 0.872 0.878
S 0.277 0.257 0.514
S 0.731 0.357 0.858
S 0.370 0.425 0.680
S 0.635 0.189 0.696
S 0.497 0.212 0.464
S 0.510 0.409 0.907
S 0.091 0.558 0.557
S 0.907 0.309 0.557
S 0.277 0.011 0.766
S 0.728 0.612 0.620
S 0.370 0.176 0.929
S 0.632 0.440 0.441
S 0.497 0.962 0.721
S 0.506 0.662 0.668
S 0.148 0.738 0.746
S 0.906 0.058 0.814
S 0.277 0.758 0.015
S 0.735 0.854 0.362
S 0.371 0.926 0.182
S 0.635 0.688 0.196
S 0.497 0.711 0.967
S 0.514 0.905 0.416
S 0.087 0.055 0.063
S 0.906 0.807 0.064
S 0.279 0.500 0.251
S 0.726 0.107 0.112
S 0.370 0.681 0.436
S 0.636 0.945 0.953
S 0.498 0.451 0.207
S 0.506 0.154 0.161
S 0.140 0.243 0.246
S 0.909 0.553 0.313
Cl 0.095 0.311 0.813
Cl 0.863 0.107 0.374
Cl 0.153 0.483 0.986
Cl 0.859 0.868 0.615
Cl 0.098 0.805 0.316
Cl 0.860 0.609 0.873
Cl 0.153 0.984 0.489
Cl 0.862 0.367 0.112
Ta has 8 S at 2.45–2.64 Å; Ti has 6 or 8 S/Cl at 2.28–2.71 Å; Nb has 8 S/Cl at 2.48–2.65 Å; V has 6 S/Cl at 2.43–2.51 Å; P has 3 or 4 S at 2.12–2.44 Å; Ti–Ti contacts of 2.95–2.98 Å; S–S contacts of 2.02–2.05 Å.
By those neighbours, the Ta polyhedra share faces with one another and form isolated groups; the Ti polyhedra share corners, edges and faces with one another and form chains; the Nb polyhedra share faces with one another and form isolated groups; no two V share an anion; no two P share an anion. All the bonds between cations and anions together form sheets.
Volume 19.90 Å³/atom. Energy +10.6 meV/atom above DFT's lowest, where the learned potential had +10.7 above its own lowest of these.
On the final k-mesh, 4×3×3, the largest force is 0.038 eV/Å.
The gap is 0.21 eV, and the smallest direct one 0.24 eV.
The valence top lies at k = (0.000, -0.333, 0.333) in the calculated cell's axes in the up spin, and is, by the weights at the k-mesh's own edge, 45% Ta d, 19% Ti d, 14% V d, 12% S p and 7% Nb d. Its inverse masses along x, y and z are 0.10, 0.81 and 1.40 per electron mass.
The conduction bottom lies at k = (0.500, 0.000, 0.000) in the calculated cell's axes in the up spin, and is, by the weights at the k-mesh's own edge, 73% Ti d, 6% S p, 5% Nb d, 4% P p and 3% Cl p. Its inverse masses along x, y and z are 0.83, 0.77 and 0.53 per electron mass.
The net moment's size is 8.01 μB for the 56 atoms, with Ti 0.02 to 0.49 and V 2.23 in the atoms' spheres.
The relaxation and the bands in r²SCAN+rVV10 took 27218 s on 16 CPU cores (AMD EPYC), not counting earlier runs of it.

F1-47, an ordering of polymorph F1, has 56 atoms in the cell that was calculated.
Its relaxation, from the learned potential's structure, with the volume in Å³/atom, the pressure in GPa, the largest force in eV/Å and the energy in meV/atom above the last step's:
19.562 +0.64 2.872 +45.87
19.562 +0.65 2.872 +45.87
19.910 +0.08 2.858 +46.36
19.618 +0.53 2.657 +34.27
19.627 +0.54 2.122 +20.39
19.656 +0.83 0.830 +7.53
19.656 +0.83 0.831 +7.53
20.013 +0.30 0.847 +7.42
19.925 +0.14 0.423 +1.51
19.891 +0.14 0.333 +1.11
19.915 +0.09 0.216 +0.48
19.948 +0.07 0.436 +0.54
19.915 +0.09 0.214 +0.48
20.282 -0.37 0.209 +0.97
19.937 +0.11 0.126 +0.21
19.927 +0.10 0.016 +0.17
19.927 +0.19 0.146 +0.11
20.288 -0.26 0.147 +0.59
19.947 +0.11 0.034 0.00
Relaxed:
P1; a 10.272, b 11.219, c 11.232, α 74.9, β 69.1, γ 69.2
Ta 0.630 0.424 0.666
Ta 0.371 0.947 0.952
Ti 0.374 0.194 0.704
Ti 0.112 0.542 0.768
Ti 0.374 0.447 0.451
Ti 0.901 0.328 0.330
Ti 0.112 0.261 0.053
Ti 0.374 0.699 0.201
Ti 0.631 0.663 0.430
Ti 0.115 0.762 0.547
Nb 0.631 0.156 0.937
Nb 0.630 0.932 0.162
V 0.115 0.038 0.275
V 0.897 0.826 0.832
P 0.873 0.116 0.629
P 0.870 0.626 0.122
S 0.273 0.260 0.518
S 0.731 0.353 0.859
S 0.373 0.423 0.678
S 0.636 0.193 0.702
S 0.494 0.209 0.469
S 0.510 0.404 0.910
S 0.096 0.556 0.562
S 0.904 0.306 0.561
S 0.272 0.008 0.762
S 0.732 0.609 0.613
S 0.371 0.174 0.932
S 0.637 0.436 0.441
S 0.494 0.959 0.713
S 0.509 0.660 0.664
S 0.161 0.736 0.743
S 0.907 0.053 0.815
S 0.271 0.757 0.016
S 0.730 0.855 0.357
S 0.370 0.927 0.179
S 0.635 0.697 0.201
S 0.494 0.708 0.965
S 0.510 0.906 0.409
S 0.096 0.057 0.063
S 0.906 0.811 0.058
S 0.274 0.511 0.265
S 0.728 0.119 0.123
S 0.372 0.673 0.428
S 0.636 0.932 0.938
S 0.495 0.464 0.215
S 0.507 0.167 0.171
S 0.159 0.241 0.247
S 0.909 0.555 0.307
Cl 0.095 0.310 0.819
Cl 0.852 0.127 0.368
Cl 0.164 0.474 0.980
Cl 0.859 0.856 0.621
Cl 0.094 0.814 0.317
Cl 0.858 0.615 0.860
Cl 0.165 0.974 0.485
Cl 0.857 0.364 0.123
Ta has 8 S at 2.47–2.62 Å; Ti has 6 or 8 S/Cl at 2.33–2.68 Å; Nb has 8 S at 2.49–2.64 Å; V has 6 S/Cl at 2.40–2.53 Å; P has 3 S at 2.13–2.19 Å; Ti–Ti contacts of 3.01 Å; S–S contacts of 2.02–2.05 Å; Nb–Nb contacts of 3.06 Å.
By those neighbours, no two Ta share an anion; the Ti polyhedra share corners, edges and faces with one another and form chains; the Nb polyhedra share faces with one another and form isolated groups; no two V share an anion; no two P share an anion. All the bonds between cations and anions together form sheets.

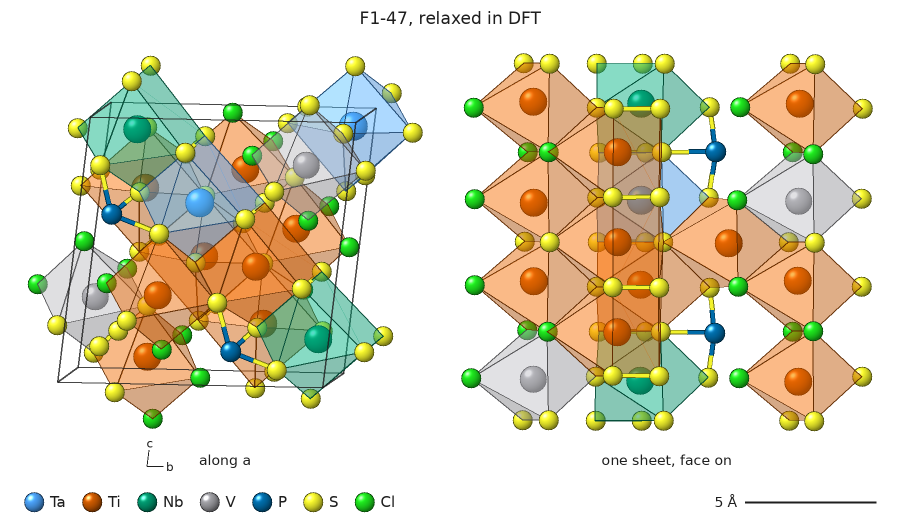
F1-47, relaxed in DFT, seen along a (left) and as one sheet, face on (right), with its conventional cell outlined. Polyhedra are drawn round Ta, Ti, Nb and V.

Volume 19.95 Å³/atom. Energy +5.3 meV/atom above DFT's lowest, where the learned potential had +6.2 above its own lowest of these.
On the final k-mesh, 3×3×3, the largest force is 0.036 eV/Å.
The gap is 0.19 eV, and the smallest direct one 0.27 eV.
The valence top lies at k = (0.333, -0.333, 0.333) in the calculated cell's axes in the up spin, and is, by the weights at the k-mesh's own edge, 55% Ti d, 26% Ta d and 12% S p. Its inverse masses along x, y and z are 0.09, 0.65 and 0.49 per electron mass.
The conduction bottom lies at k = (0.000, 0.000, 0.000) in the calculated cell's axes in the down spin, and is, by the weights at the k-mesh's own edge, 64% Ti d, 22% Ta d and 6% S p. Its inverse masses along x, y and z are 0.25, 1.12 and 1.50 per electron mass.
The net moment's size is 10.00 μB for the 56 atoms, with Ti 0.09 to 0.66, Ta 0.25 to 0.30 and V 2.02 to 2.10 in the atoms' spheres.
The relaxation and the bands in r²SCAN+rVV10 took 25176 s on 60 CPU cores (AMD EPYC), not counting earlier runs of it.
The density of states per eV and atom, smeared by 0.1 eV, against the energy in eV from the valence top. An orbital's share counts only what lies in the atoms' spheres. Energies with no states are left out. Columns: total, Ti d, Ta d, S p, Cl p, Nb d, V d, up, down.
-7.2: 0.09 0.00 0.00 0.02 0.00 0.00 0.00 0.06 0.03
-7.0: 0.35 0.00 0.00 0.06 0.01 0.00 0.00 0.19 0.16
-6.8: 0.51 0.01 0.01 0.09 0.01 0.00 0.00 0.25 0.25
-6.6: 0.54 0.01 0.01 0.09 0.02 0.00 0.00 0.28 0.26
-6.4: 0.66 0.01 0.01 0.10 0.04 0.00 0.00 0.34 0.32
-6.2: 0.73 0.01 0.01 0.11 0.06 0.00 0.00 0.37 0.36
-6.0: 0.65 0.01 0.01 0.09 0.07 0.00 0.00 0.32 0.32
-5.8: 0.70 0.01 0.01 0.09 0.08 0.00 0.00 0.36 0.34
-5.6: 0.79 0.01 0.01 0.11 0.08 0.01 0.00 0.39 0.39
-5.4: 0.82 0.02 0.01 0.12 0.09 0.01 0.00 0.42 0.40
-5.2: 0.85 0.03 0.01 0.12 0.10 0.01 0.00 0.42 0.42
-5.0: 0.87 0.03 0.01 0.12 0.11 0.01 0.01 0.43 0.44
-4.8: 0.79 0.03 0.01 0.11 0.11 0.01 0.01 0.39 0.41
-4.6: 0.71 0.03 0.01 0.11 0.09 0.01 0.01 0.36 0.35
-4.4: 0.75 0.03 0.01 0.11 0.10 0.01 0.01 0.38 0.37
-4.2: 0.74 0.03 0.01 0.11 0.09 0.01 0.01 0.38 0.37
-4.0: 0.74 0.03 0.01 0.12 0.07 0.01 0.01 0.37 0.37
-3.8: 0.84 0.04 0.02 0.15 0.07 0.01 0.01 0.44 0.40
-3.6: 0.91 0.04 0.01 0.16 0.08 0.01 0.01 0.45 0.46
-3.4: 0.78 0.03 0.01 0.15 0.07 0.01 0.01 0.38 0.40
-3.2: 0.82 0.04 0.02 0.17 0.04 0.01 0.01 0.41 0.41
-3.0: 0.77 0.04 0.02 0.16 0.04 0.02 0.01 0.37 0.40
-2.8: 0.69 0.04 0.02 0.15 0.03 0.02 0.01 0.34 0.35
-2.6: 0.59 0.03 0.01 0.13 0.02 0.01 0.01 0.29 0.30
-2.4: 0.60 0.04 0.01 0.14 0.01 0.01 0.01 0.31 0.29
-2.2: 0.61 0.05 0.01 0.14 0.01 0.01 0.01 0.30 0.31
-2.0: 0.60 0.05 0.01 0.14 0.01 0.01 0.01 0.30 0.30
-1.8: 0.42 0.03 0.01 0.10 0.01 0.01 0.00 0.19 0.24
-1.6: 0.38 0.04 0.01 0.09 0.01 0.01 0.00 0.19 0.18
-1.4: 0.34 0.04 0.01 0.07 0.01 0.01 0.01 0.17 0.17
-1.2: 0.24 0.02 0.00 0.04 0.01 0.00 0.01 0.11 0.13
-1.0: 0.13 0.01 0.00 0.02 0.00 0.00 0.01 0.05 0.08
-0.8: 0.30 0.05 0.00 0.01 0.01 0.00 0.14 0.29 0.01
-0.6: 0.29 0.06 0.00 0.01 0.01 0.01 0.10 0.28 0.01
-0.4: 0.26 0.06 0.01 0.01 0.00 0.04 0.04 0.20 0.07
-0.2: 0.12 0.03 0.01 0.01 0.00 0.01 0.01 0.10 0.01
0.0: 0.08 0.03 0.01 0.01 0.00 0.00 0.00 0.08 0.00
0.2: 0.10 0.05 0.01 0.00 0.00 0.00 0.00 0.07 0.03
0.4: 0.19 0.10 0.01 0.01 0.00 0.00 0.01 0.13 0.06
0.6: 0.40 0.22 0.01 0.01 0.01 0.00 0.03 0.26 0.14
0.8: 0.69 0.39 0.02 0.02 0.01 0.01 0.02 0.31 0.38
1.0: 0.56 0.30 0.02 0.02 0.01 0.01 0.02 0.30 0.27
1.2: 0.69 0.35 0.03 0.03 0.01 0.02 0.02 0.36 0.33
1.4: 0.76 0.36 0.04 0.05 0.01 0.03 0.01 0.37 0.38
1.6: 0.65 0.26 0.03 0.06 0.01 0.04 0.01 0.31 0.34
1.8: 0.79 0.29 0.04 0.07 0.01 0.06 0.03 0.42 0.37
2.0: 0.99 0.33 0.06 0.08 0.01 0.09 0.04 0.46 0.53
2.2: 1.06 0.33 0.06 0.09 0.01 0.09 0.06 0.50 0.56
2.4: 0.89 0.27 0.05 0.08 0.01 0.07 0.06 0.41 0.47
2.6: 0.80 0.24 0.05 0.07 0.01 0.06 0.06 0.35 0.46
2.8: 0.77 0.21 0.04 0.07 0.01 0.05 0.08 0.31 0.46
3.0: 0.72 0.17 0.04 0.07 0.01 0.04 0.10 0.28 0.44

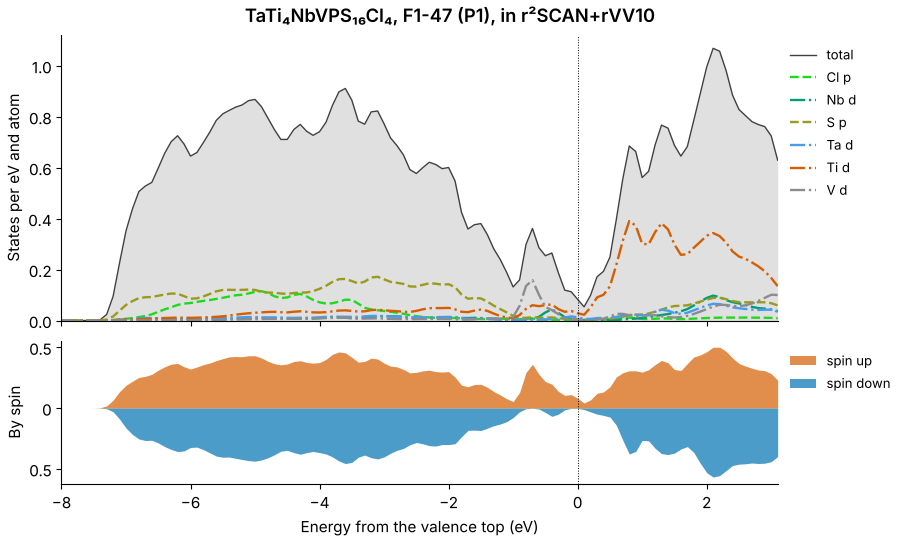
Density of states of F1-47, smeared by 0.1 eV. The gap on the k-mesh is 0.19 eV. The valence top has most weight on Ti d, and the conduction bottom on Ti d. No bands along a path were calculated for this cell of 56 atoms.

F1-9, an ordering of polymorph F1, has 56 atoms in the cell that was calculated.
Its relaxation, from the learned potential's structure, with the volume in Å³/atom, the pressure in GPa, the largest force in eV/Å and the energy in meV/atom above the last step's:
19.611 +0.89 0.230 +2.17
19.965 +0.34 0.217 +1.70
19.965 +0.33 0.218 +1.70
20.319 -0.10 0.213 +2.36
19.906 +0.17 0.143 +0.30
19.906 +0.17 0.143 +0.30
20.269 -0.29 0.156 +0.73
19.947 +0.20 0.036 +0.02
20.025 +0.05 0.026 0.00
The relaxation didn't finish. Its last structure:
P1; a 10.302, b 11.236, c 11.253, α 74.7, β 68.9, γ 69.1
Ta 0.629 0.548 0.551
Ta 0.624 0.047 0.050
Ti 0.628 0.298 0.802
Ti 0.888 0.235 0.452
Ti 0.369 0.076 0.831
Ti 0.888 0.954 0.736
Ti 0.627 0.795 0.304
Ti 0.369 0.825 0.082
Ti 0.886 0.731 0.957
Ti 0.100 0.168 0.174
Nb 0.370 0.337 0.570
Nb 0.371 0.564 0.343
V 0.104 0.668 0.673
V 0.885 0.457 0.229
P 0.129 0.379 0.876
P 0.129 0.869 0.385
S 0.730 0.485 0.741
S 0.269 0.141 0.645
S 0.630 0.321 0.572
S 0.366 0.300 0.805
S 0.508 0.536 0.791
S 0.490 0.090 0.593
S 0.905 0.438 0.441
S 0.096 0.442 0.691
S 0.725 0.237 0.991
S 0.273 0.378 0.384
S 0.629 0.070 0.824
S 0.365 0.562 0.567
S 0.503 0.286 0.039
S 0.493 0.329 0.336
S 0.843 0.253 0.258
S 0.094 0.193 0.944
S 0.724 0.986 0.241
S 0.270 0.639 0.147
S 0.628 0.819 0.076
S 0.365 0.800 0.305
S 0.503 0.033 0.290
S 0.490 0.588 0.096
S 0.899 0.940 0.945
S 0.093 0.938 0.200
S 0.730 0.737 0.489
S 0.266 0.893 0.899
S 0.630 0.567 0.327
S 0.364 0.056 0.060
S 0.508 0.787 0.541
S 0.488 0.841 0.846
S 0.840 0.758 0.761
S 0.096 0.684 0.448
Cl 0.907 0.184 0.685
Cl 0.141 0.641 0.885
Cl 0.837 0.021 0.524
Cl 0.148 0.368 0.137
Cl 0.906 0.680 0.187
Cl 0.144 0.131 0.381
Cl 0.836 0.521 0.019
Cl 0.143 0.880 0.647
Ta has 8 S at 2.48–2.63 Å; Ti has 6 or 8 S/Cl at 2.32–2.68 Å; Nb has 8 S at 2.49–2.64 Å; V has 6 S/Cl at 2.40–2.53 Å; P has 3 S at 2.13–2.19 Å; S–S contacts of 2.03–2.04 Å; Ti–Ti contacts of 3.03 Å; Nb–Nb contacts of 3.10 Å.
By those neighbours, no two Ta share an anion; the Ti polyhedra share corners, edges and faces with one another and form chains; the Nb polyhedra share faces with one another and form isolated groups; no two V share an anion; no two P share an anion. All the bonds between cations and anions together form sheets.

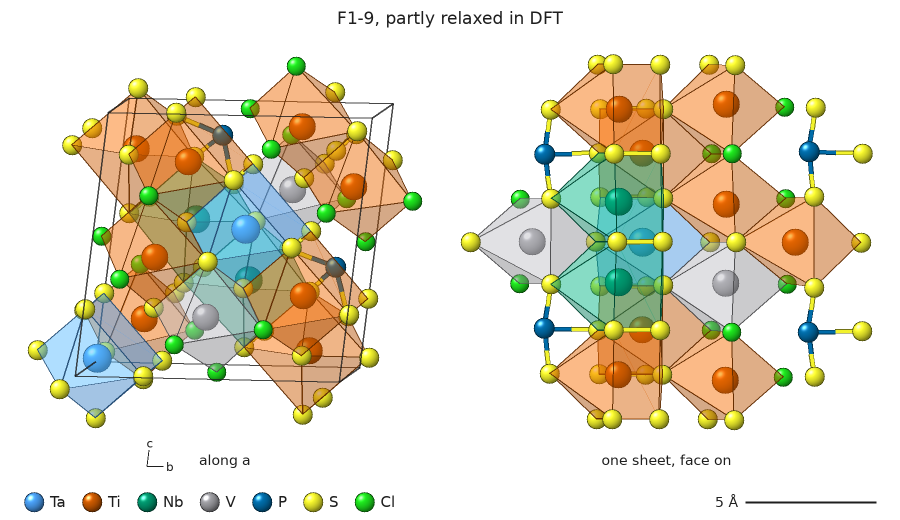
F1-9, partly relaxed in DFT, seen along a (left) and as one sheet, face on (right), with its conventional cell outlined. Polyhedra are drawn round Ta, Ti, Nb and V.

Volume 20.03 Å³/atom. Energy +3.4 meV/atom above DFT's lowest, where the learned potential had +3.0 above its own lowest of these.
On the final k-mesh, 4×3×3, the largest force is 0.186 eV/Å.
The gap is 0.05 eV, and the smallest direct one 0.14 eV.
The valence top lies at k = (0.500, -0.333, 0.333) in the calculated cell's axes in the down spin, and is, by the weights at the k-mesh's own edge, 49% Ti d, 27% Ta d, 11% S p and 10% Nb d. Its inverse masses along x, y and z are 0.22, 0.27 and 0.27 per electron mass.
The conduction bottom lies at k = (0.000, 0.333, 0.000) in the calculated cell's axes in the up spin, and is, by the weights at the k-mesh's own edge, 82% Ti d, 4% Ta d, 4% V d and 3% Cl p. Its inverse masses along x, y and z are 0.11, 0.43 and 0.05 per electron mass.
The net moment's size is 8.35 μB for the 56 atoms, with Ti 0.02 to 0.72 and V 2.03 to 2.10 in the atoms' spheres.
The relaxation and the bands in r²SCAN+rVV10 took 39997 s on 16 CPU cores (AMD EPYC), not counting earlier runs of it.
The density of states per eV and atom, smeared by 0.1 eV, against the energy in eV from the valence top. An orbital's share counts only what lies in the atoms' spheres. Energies with no states are left out. Columns: total, S p, Cl p, Ti d, V d, Nb d, Ta d, up, down.
-7.4: 0.06 0.01 0.00 0.00 0.00 0.00 0.00 0.03 0.02
-7.2: 0.28 0.05 0.01 0.00 0.00 0.00 0.00 0.15 0.14
-7.0: 0.48 0.08 0.01 0.01 0.00 0.01 0.01 0.25 0.23
-6.8: 0.60 0.10 0.02 0.01 0.00 0.01 0.01 0.31 0.30
-6.6: 0.67 0.11 0.04 0.01 0.00 0.00 0.01 0.34 0.32
-6.4: 0.72 0.11 0.06 0.01 0.00 0.00 0.01 0.36 0.35
-6.2: 0.65 0.09 0.07 0.01 0.00 0.00 0.01 0.32 0.33
-6.0: 0.68 0.09 0.07 0.01 0.00 0.00 0.01 0.35 0.33
-5.8: 0.78 0.11 0.09 0.01 0.00 0.01 0.01 0.39 0.39
-5.6: 0.86 0.13 0.10 0.02 0.00 0.01 0.01 0.43 0.43
-5.4: 0.84 0.12 0.10 0.03 0.00 0.01 0.01 0.42 0.42
-5.2: 0.93 0.13 0.11 0.03 0.01 0.01 0.02 0.47 0.46
-5.0: 0.82 0.11 0.11 0.04 0.01 0.01 0.02 0.40 0.42
-4.8: 0.69 0.10 0.09 0.03 0.01 0.01 0.01 0.34 0.34
-4.6: 0.74 0.10 0.10 0.03 0.01 0.01 0.01 0.37 0.37
-4.4: 0.73 0.11 0.10 0.03 0.01 0.01 0.01 0.37 0.36
-4.2: 0.70 0.12 0.07 0.03 0.01 0.01 0.01 0.36 0.34
-4.0: 0.82 0.15 0.07 0.04 0.01 0.01 0.01 0.43 0.40
-3.8: 0.94 0.17 0.08 0.04 0.01 0.01 0.01 0.47 0.47
-3.6: 0.80 0.14 0.08 0.03 0.01 0.01 0.01 0.40 0.41
-3.4: 0.77 0.16 0.04 0.04 0.01 0.01 0.01 0.38 0.39
-3.2: 0.80 0.17 0.04 0.04 0.01 0.02 0.02 0.38 0.41
-3.0: 0.64 0.14 0.03 0.03 0.01 0.02 0.01 0.31 0.33
-2.8: 0.62 0.14 0.02 0.03 0.01 0.01 0.01 0.31 0.31
-2.6: 0.59 0.14 0.01 0.04 0.01 0.01 0.02 0.29 0.30
-2.4: 0.70 0.16 0.01 0.06 0.01 0.01 0.02 0.35 0.35
-2.2: 0.61 0.15 0.01 0.05 0.01 0.01 0.01 0.30 0.31
-2.0: 0.51 0.12 0.01 0.04 0.00 0.01 0.01 0.24 0.27
-1.8: 0.37 0.09 0.01 0.04 0.00 0.01 0.01 0.18 0.19
-1.6: 0.21 0.05 0.00 0.02 0.00 0.01 0.01 0.11 0.10
-1.4: 0.21 0.04 0.01 0.02 0.01 0.00 0.00 0.13 0.09
-1.2: 0.17 0.03 0.01 0.01 0.01 0.00 0.00 0.06 0.11
-1.0: 0.24 0.01 0.01 0.03 0.12 0.00 0.00 0.24 0.01
-0.8: 0.31 0.01 0.01 0.06 0.12 0.01 0.00 0.30 0.01
-0.6: 0.24 0.01 0.00 0.05 0.03 0.04 0.00 0.17 0.06
-0.4: 0.12 0.01 0.00 0.03 0.02 0.01 0.01 0.09 0.02
-0.2: 0.08 0.00 0.00 0.02 0.00 0.00 0.01 0.04 0.03
0.0: 0.13 0.01 0.00 0.06 0.00 0.00 0.01 0.09 0.05
0.2: 0.17 0.01 0.00 0.09 0.01 0.00 0.01 0.12 0.05
0.4: 0.42 0.01 0.01 0.23 0.02 0.00 0.01 0.28 0.14
0.6: 0.60 0.02 0.01 0.35 0.02 0.01 0.01 0.31 0.29
0.8: 0.59 0.02 0.01 0.32 0.01 0.01 0.02 0.26 0.33
1.0: 0.77 0.04 0.01 0.40 0.02 0.02 0.03 0.39 0.38
1.2: 0.77 0.05 0.01 0.37 0.02 0.02 0.03 0.35 0.43
1.4: 0.74 0.06 0.01 0.31 0.01 0.03 0.04 0.36 0.38
1.6: 0.91 0.07 0.01 0.35 0.02 0.06 0.06 0.46 0.45
1.8: 0.96 0.08 0.01 0.32 0.04 0.10 0.05 0.46 0.49
2.0: 0.96 0.09 0.01 0.28 0.06 0.10 0.05 0.47 0.49
2.2: 0.80 0.07 0.01 0.23 0.06 0.07 0.04 0.41 0.39
2.4: 0.72 0.07 0.01 0.21 0.06 0.06 0.04 0.33 0.40
2.6: 0.71 0.07 0.01 0.19 0.08 0.05 0.04 0.30 0.41

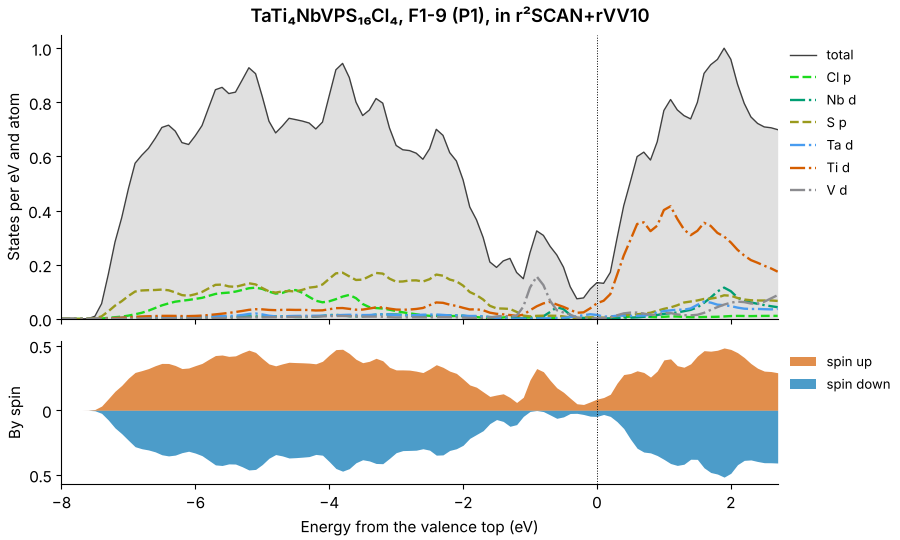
Density of states of F1-9, smeared by 0.1 eV. The gap on the k-mesh is 0.05 eV. The valence top has most weight on Ti d, and the conduction bottom on Ti d. No bands along a path were calculated for this cell of 56 atoms.

F1-SQS, a special quasirandom structure of polymorph F1, has 56 atoms in the cell that was calculated.
Relaxed:
P1; a 10.350, b 11.170, c 11.170, α 76.3, β 68.9, γ 69.0
Ta 0.368 0.460 0.457
Ta 0.099 0.768 0.564
Ti 0.376 0.196 0.705
Ti 0.632 0.412 0.674
Ti 0.103 0.552 0.771
Ti 0.638 0.158 0.919
Ti 0.892 0.322 0.362
Ti 0.113 0.266 0.045
Ti 0.371 0.703 0.206
Ti 0.116 0.045 0.265
Nb 0.371 0.946 0.957
Nb 0.908 0.828 0.811
V 0.885 0.078 0.597
V 0.631 0.926 0.167
P 0.856 0.623 0.115
P 0.695 0.653 0.414
S 0.274 0.262 0.519
S 0.733 0.351 0.856
S 0.366 0.427 0.685
S 0.631 0.185 0.696
S 0.495 0.220 0.465
S 0.513 0.391 0.916
S 0.088 0.559 0.561
S 0.916 0.294 0.561
S 0.269 0.012 0.766
S 0.736 0.602 0.603
S 0.367 0.178 0.931
S 0.638 0.436 0.447
S 0.489 0.958 0.713
S 0.517 0.636 0.690
S 0.171 0.739 0.752
S 0.909 0.046 0.808
S 0.273 0.754 0.020
S 0.726 0.856 0.356
S 0.371 0.928 0.187
S 0.630 0.705 0.199
S 0.492 0.704 0.971
S 0.510 0.941 0.394
S 0.091 0.056 0.064
S 0.899 0.803 0.057
S 0.276 0.510 0.265
S 0.732 0.104 0.109
S 0.361 0.682 0.439
S 0.633 0.936 0.942
S 0.497 0.466 0.218
S 0.513 0.157 0.152
S 0.151 0.248 0.245
S 0.913 0.554 0.304
Cl 0.088 0.316 0.821
Cl 0.851 0.116 0.379
Cl 0.154 0.480 0.986
Cl 0.835 0.873 0.612
Cl 0.091 0.817 0.322
Cl 0.842 0.622 0.858
Cl 0.148 0.988 0.493
Cl 0.855 0.351 0.136
Ta has 6 or 8 S/Cl at 2.38–2.67 Å; Ti has 6 or 8 S/Cl at 2.26–2.74 Å; Nb has 6 or 8 S/Cl at 2.42–2.67 Å; V has 6 or 8 S/Cl at 2.39–2.61 Å; P has 3 S at 2.11–2.31 Å; S–S contacts of 2.01–2.05 Å; Ti–Nb contacts of 3.06 Å.
By those neighbours, the Ta polyhedra share edges with one another and form isolated groups; the Ti polyhedra share corners, edges and faces with one another and form chains; the Nb polyhedra share corners with one another and form isolated groups; no two V share an anion; the P polyhedra share corners with one another and form isolated groups. All the bonds between cations and anions together form sheets.
Volume 19.92 Å³/atom. Energy +65.3 meV/atom above DFT's lowest, where the learned potential had +66.3 above its own lowest of these.
On the final k-mesh, 4×3×3, the largest force is 0.046 eV/Å.
The gap is 0.13 eV, and the smallest direct one 0.22 eV.
The valence top lies at k = (-0.250, 0.000, 0.333) in the calculated cell's axes in the up spin, and is, by the weights at the k-mesh's own edge, 45% Ti d, 20% Nb d, 20% V d, 8% S p and 4% Ta d. Its inverse masses along x, y and z are 0.13, 0.39 and 0.19 per electron mass.
The conduction bottom lies at k = (0.000, 0.000, 0.000) in the calculated cell's axes in the down spin, and is, by the weights at the k-mesh's own edge, 50% Ti d, 19% Nb d, 19% Ta d and 7% S p. Its inverse masses along x, y and z are 0.19, 1.27 and 1.49 per electron mass.
The net moment's size is 7.88 μB for the 56 atoms, with Ti 0.04 to 0.74, V 1.07 to 2.04, Nb 0.10 to 0.36 and Ta 0.04 to 0.11 in the atoms' spheres.
The relaxation and the bands in r²SCAN+rVV10 took 34083 s on 16 CPU cores (AMD EPYC), not counting earlier runs of it.
